# The electronic structure of Sr2Eu2MnMo12Pb7O36, state by state (part 1 of 2)

The nominal charges in Sr2Eu2MnMo12Pb7O36 are Sr +2, Eu +2, Mn +2, Mo +4, Pb +2 and O -2. A search with a learned interatomic potential found its low states, of which a few were chosen to stand for the rest. The states were relaxed in DFT (VASP 6.6.1, r²SCAN+rVV10, PAW, a cutoff of 600 eV, no spin-orbit coupling and no U), keeping their symmetry. They were picked by the potential's energies, as the lowest states of the close polymorphs and of some unlike ones, with samples of the orderings, so some low states are left out. The relaxations used a coarser k-mesh than the final energies and bands. Spins started parallel, so other magnetic orders weren't tried here. A structure is given by its space group, its conventional cell in Å and degrees, and one atom of each site, with its Wyckoff position and fractional coordinates. Wave vectors and meshes refer to the primitive cell that was calculated, which isn't always the one printed. An atom's neighbours are those within 1.2 times the distance of its nearest, with each distance scaled by the two atoms' covalent radii, and any within the sum of those radii.

F1-1, one ordering of polymorph F1, has 60 atoms in the cell that was calculated.
Its relaxation, from the learned potential's structure, with the volume in Å³/atom, the pressure in GPa, the largest force in eV/Å and the energy in meV/atom above the last step's:
12.777 +1.84 0.983 +10.34
12.997 +0.55 1.013 +10.60
12.607 +2.52 0.814 +7.27
12.826 +1.19 0.671 +3.49
12.826 +1.16 0.883 +4.50
13.044 -0.04 0.836 +4.63
12.615 +2.38 0.644 +4.73
12.792 +1.13 0.401 +2.14
12.946 +0.29 1.747 +4.27
12.792 +1.29 0.381 +2.21
13.009 -0.10 0.440 +1.90
12.996 -0.38 0.429 +1.06
12.982 -0.47 0.313 0.00
The relaxation didn't finish. Its last structure:
P1; a 7.702, b 9.087, c 12.472, α 76.0, β 86.8, γ 67.0
Sr 0.427 0.842 0.837
Sr 0.432 0.493 0.834
Eu 0.561 0.187 0.161
Eu 0.595 0.823 0.149
Mn 0.500 0.511 0.245
Mo 0.631 0.198 0.444
Mo 0.170 0.539 0.057
Mo 0.358 0.122 0.535
Mo 0.882 0.804 0.965
Mo 0.634 0.924 0.437
Mo 0.169 0.185 0.035
Mo 0.363 0.749 0.561
Mo 0.863 0.455 0.957
Mo 0.629 0.554 0.465
Mo 0.166 0.821 0.052
Mo 0.357 0.474 0.562
Mo 0.874 0.174 0.951
Pb 0.999 0.019 0.661
Pb 0.521 0.142 0.819
Pb 0.970 0.323 0.317
Pb 0.857 0.721 0.699
Pb 0.172 0.950 0.297
Pb 0.001 0.359 0.676
Pb 0.009 0.653 0.347
O 0.707 0.270 0.291
O 0.325 0.436 0.188
O 0.240 0.104 0.688
O 0.734 0.894 0.813
O 0.689 0.349 0.016
O 0.190 0.356 0.505
O 0.327 0.975 0.995
O 0.827 0.980 0.492
O 0.533 0.209 0.597
O 0.044 0.289 0.875
O 0.435 0.152 0.369
O 0.011 0.047 0.102
O 0.726 0.911 0.292
O 0.332 0.071 0.179
O 0.263 0.765 0.704
O 0.714 0.578 0.821
O 0.707 0.020 0.009
O 0.196 0.013 0.504
O 0.340 0.647 0.984
O 0.801 0.661 0.489
O 0.542 0.872 0.595
O 0.037 0.948 0.901
O 0.458 0.801 0.405
O 0.986 0.715 0.131
O 0.720 0.572 0.299
O 0.324 0.744 0.193
O 0.253 0.436 0.700
O 0.741 0.245 0.812
O 0.712 0.680 0.011
O 0.169 0.696 0.503
O 0.327 0.317 0.000
O 0.804 0.316 0.490
O 0.556 0.522 0.632
O 0.032 0.600 0.905
O 0.453 0.461 0.410
O 0.012 0.384 0.104
Sr has 8 O at 2.48–2.90 Å (uncounted ones from 3.00); Eu has 8 O at 2.33–2.79 Å; Mn has 5 O at 1.97–2.15 Å; Mo has 6 O at 1.87–2.22 Å; Pb has 3 to 5 O at 2.22–2.75 Å (uncounted ones from 2.69); Mo–Mo contacts of 2.50–2.66 Å.
By those neighbours, the Sr polyhedra share faces with one another and form isolated groups; the Eu polyhedra share faces with one another and form isolated groups; no two Mn share an anion; the Mo polyhedra share edges with one another and form chains; the Pb polyhedra share corners with one another and form isolated groups. All the bonds between cations and anions together form a three-dimensional network.

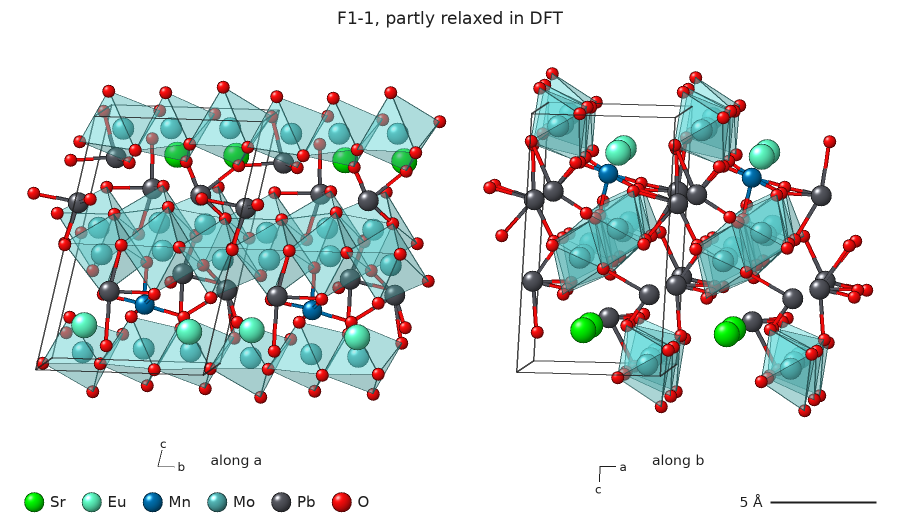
F1-1, partly relaxed in DFT, seen along a (left) and along b (right), with its conventional cell outlined. Polyhedra are drawn round Mo, and the bonds of Sr and Eu are left out.

Volume 12.98 Å³/atom. Energy +9.9 meV/atom above DFT's lowest, where the learned potential had 0.0 above its own lowest of these.
On the final k-mesh, 3×3×2, the largest force is 0.166 eV/Å.
It is a metal, with 0.167 states per eV and atom at the Fermi level (0.147 up and 0.019 down), whose weight in the atoms' spheres is 43% Eu f, 38% Mo d and 13% O p.
The net moment's size is 19.00 μB for the 60 atoms, with O -0.02 to 0.05, Mn 4.14, Mo 0.00 to 0.39 and Eu 6.12 in the atoms' spheres.
The relaxation and the bands in r²SCAN+rVV10 took 18140 s on 60 CPU cores (Intel(R) Xeon(R) Processor), not counting earlier runs of it.
The density of states per eV and atom, smeared by 0.1 eV, against the energy in eV from the Fermi level. An orbital's share counts only what lies in the atoms' spheres. Energies with no states are left out. Columns: total, O p, Mn d, Mo d, Eu f, Pb p, up, down.
-8.0: 0.22 0.09 0.00 0.03 0.00 0.00 0.13 0.08
-7.8: 0.36 0.16 0.00 0.06 0.00 0.00 0.18 0.19
-7.6: 0.48 0.22 0.00 0.08 0.00 0.01 0.24 0.24
-7.4: 0.63 0.29 0.00 0.11 0.00 0.01 0.31 0.31
-7.2: 0.61 0.29 0.00 0.10 0.00 0.01 0.31 0.31
-7.0: 0.64 0.30 0.00 0.10 0.00 0.01 0.33 0.31
-6.8: 0.68 0.32 0.00 0.11 0.00 0.01 0.35 0.33
-6.6: 0.67 0.33 0.00 0.10 0.00 0.01 0.32 0.34
-6.4: 0.60 0.30 0.00 0.09 0.00 0.01 0.30 0.29
-6.2: 0.69 0.35 0.01 0.09 0.00 0.01 0.37 0.32
-6.0: 0.83 0.44 0.01 0.10 0.00 0.01 0.43 0.41
-5.8: 0.86 0.46 0.01 0.10 0.00 0.01 0.43 0.43
-5.6: 0.79 0.44 0.01 0.08 0.00 0.01 0.39 0.40
-5.4: 0.70 0.39 0.01 0.06 0.00 0.01 0.34 0.36
-5.2: 0.66 0.38 0.01 0.05 0.00 0.01 0.33 0.33
-5.0: 0.62 0.36 0.01 0.04 0.00 0.01 0.32 0.30
-4.8: 0.69 0.41 0.01 0.04 0.00 0.01 0.35 0.34
-4.6: 0.78 0.48 0.01 0.04 0.00 0.01 0.38 0.40
-4.4: 0.91 0.58 0.01 0.04 0.00 0.01 0.46 0.46
-4.2: 0.96 0.62 0.01 0.04 0.00 0.01 0.48 0.48
-4.0: 0.91 0.60 0.01 0.04 0.00 0.01 0.45 0.46
-3.8: 0.86 0.57 0.01 0.03 0.00 0.01 0.43 0.43
-3.6: 0.69 0.46 0.01 0.03 0.00 0.01 0.33 0.36
-3.4: 0.59 0.39 0.01 0.03 0.00 0.01 0.29 0.30
-3.2: 0.55 0.35 0.01 0.02 0.00 0.01 0.27 0.28
-3.0: 0.45 0.27 0.01 0.02 0.00 0.01 0.22 0.23
-2.8: 0.37 0.20 0.03 0.02 0.00 0.01 0.20 0.17
-2.6: 0.28 0.13 0.06 0.02 0.00 0.01 0.18 0.11
-2.4: 0.12 0.04 0.04 0.01 0.00 0.00 0.10 0.02
-2.2: 0.13 0.03 0.01 0.05 0.00 0.00 0.09 0.04
-2.0: 0.36 0.09 0.02 0.16 0.00 0.00 0.20 0.17
-1.8: 0.26 0.06 0.02 0.11 0.00 0.00 0.14 0.12
-1.6: 0.21 0.05 0.00 0.10 0.00 0.00 0.13 0.08
-1.4: 0.36 0.08 0.00 0.17 0.02 0.00 0.18 0.18
-1.2: 0.27 0.05 0.00 0.10 0.07 0.00 0.17 0.10
-1.0: 0.43 0.07 0.01 0.14 0.14 0.01 0.30 0.12
-0.8: 0.56 0.07 0.01 0.13 0.25 0.01 0.40 0.16
-0.6: 0.37 0.03 0.02 0.04 0.25 0.00 0.34 0.03
-0.4: 0.27 0.01 0.00 0.02 0.22 0.00 0.27 0.00
-0.2: 0.05 0.00 0.00 0.01 0.03 0.00 0.05 0.00
0.0: 0.19 0.02 0.00 0.06 0.08 0.00 0.19 0.01
0.2: 0.23 0.04 0.00 0.11 0.03 0.01 0.13 0.09
0.4: 0.35 0.06 0.00 0.18 0.00 0.01 0.16 0.19
0.6: 0.39 0.06 0.00 0.22 0.00 0.02 0.19 0.20
0.8: 0.40 0.06 0.00 0.23 0.00 0.01 0.19 0.22
1.0: 0.36 0.05 0.00 0.22 0.00 0.01 0.17 0.19
1.2: 0.28 0.04 0.00 0.17 0.00 0.01 0.11 0.17
1.4: 0.11 0.02 0.00 0.05 0.00 0.01 0.05 0.07
1.6: 0.13 0.02 0.00 0.06 0.00 0.01 0.07 0.06
1.8: 0.46 0.06 0.01 0.26 0.00 0.03 0.24 0.22
2.0: 0.74 0.10 0.02 0.44 0.00 0.03 0.37 0.37
2.2: 0.65 0.09 0.04 0.36 0.00 0.03 0.30 0.35
2.4: 0.46 0.06 0.05 0.20 0.00 0.03 0.19 0.26
2.6: 0.43 0.05 0.05 0.15 0.00 0.04 0.17 0.26
2.8: 0.39 0.05 0.03 0.13 0.00 0.04 0.17 0.22
3.0: 0.36 0.05 0.02 0.13 0.00 0.04 0.18 0.18
3.2: 0.36 0.05 0.01 0.13 0.00 0.04 0.17 0.18
3.4: 0.36 0.05 0.01 0.13 0.00 0.04 0.19 0.17
3.6: 0.44 0.07 0.01 0.16 0.00 0.05 0.22 0.21
3.8: 0.46 0.08 0.01 0.18 0.00 0.04 0.23 0.23
4.0: 0.51 0.09 0.02 0.20 0.00 0.04 0.24 0.26
4.2: 0.50 0.09 0.01 0.20 0.00 0.04 0.24 0.26
4.4: 0.55 0.10 0.01 0.22 0.00 0.04 0.27 0.27
4.6: 0.57 0.11 0.01 0.23 0.01 0.05 0.27 0.30
4.8: 0.54 0.10 0.01 0.18 0.04 0.05 0.23 0.31
5.0: 0.48 0.08 0.01 0.12 0.07 0.05 0.21 0.27
5.2: 0.47 0.08 0.00 0.09 0.08 0.06 0.20 0.27
5.4: 0.51 0.07 0.00 0.07 0.14 0.07 0.19 0.32
5.6: 0.76 0.07 0.00 0.05 0.39 0.07 0.18 0.58
5.8: 0.47 0.05 0.00 0.03 0.19 0.05 0.12 0.35

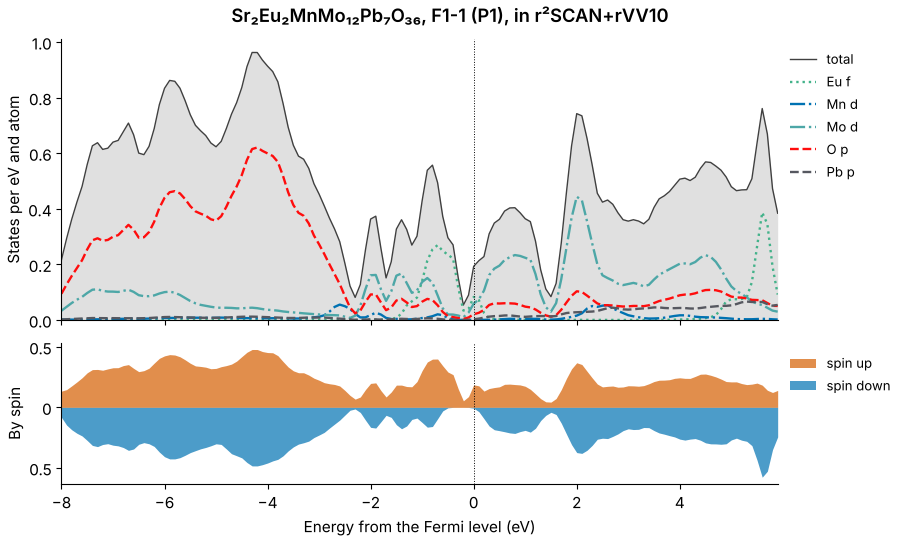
Density of states of F1-1, smeared by 0.1 eV. It is a metal. No bands along a path were calculated for this cell of 60 atoms.

F1-19, an ordering of polymorph F1, has 60 atoms in the cell that was calculated.
Its relaxation, from the learned potential's structure, with the volume in Å³/atom, the pressure in GPa, the largest force in eV/Å and the energy in meV/atom above the last step's:
12.804 +1.64 0.949 +6.61
13.014 +0.38 0.998 +6.96
12.955 +0.06 0.518 +0.81
12.980 -0.32 0.670 +1.08
12.953 -0.15 0.283 -0.04
12.941 -0.27 0.334 +0.18
12.951 -0.17 0.224 -0.09
12.925 -0.20 0.370 0.00
12.804 +1.64 0.949 +6.61
13.014 +0.38 0.998 +6.96
12.955 +0.06 0.518 +0.81
12.980 -0.32 0.670 +1.08
12.953 -0.15 0.283 -0.04
12.941 -0.27 0.334 +0.18
12.951 -0.17 0.224 -0.09
12.925 -0.20 0.370 0.00
The relaxation didn't finish. Its last structure:
P1; a 7.700, b 9.094, c 12.459, α 76.1, β 87.2, γ 66.8
Sr 0.436 0.833 0.839
Sr 0.468 0.155 0.825
Eu 0.566 0.182 0.162
Eu 0.595 0.821 0.151
Mn 0.505 0.508 0.244
Mo 0.634 0.196 0.445
Mo 0.171 0.540 0.055
Mo 0.365 0.120 0.537
Mo 0.877 0.808 0.963
Mo 0.635 0.922 0.439
Mo 0.167 0.187 0.035
Mo 0.362 0.750 0.559
Mo 0.865 0.452 0.958
Mo 0.628 0.554 0.463
Mo 0.165 0.822 0.051
Mo 0.359 0.475 0.559
Mo 0.866 0.176 0.948
Pb 0.444 0.496 0.825
Pb 0.997 0.029 0.660
Pb 0.974 0.320 0.324
Pb 0.857 0.729 0.704
Pb 0.173 0.950 0.296
Pb 0.999 0.370 0.668
Pb 0.007 0.656 0.348
O 0.710 0.266 0.292
O 0.329 0.434 0.185
O 0.251 0.105 0.693
O 0.724 0.900 0.814
O 0.691 0.348 0.019
O 0.189 0.355 0.505
O 0.329 0.981 0.989
O 0.829 0.978 0.494
O 0.537 0.208 0.596
O 0.042 0.287 0.874
O 0.436 0.151 0.371
O 0.012 0.046 0.100
O 0.728 0.910 0.293
O 0.333 0.070 0.179
O 0.263 0.765 0.703
O 0.715 0.576 0.820
O 0.706 0.016 0.011
O 0.196 0.016 0.507
O 0.340 0.648 0.985
O 0.806 0.661 0.490
O 0.543 0.870 0.597
O 0.032 0.947 0.901
O 0.458 0.805 0.404
O 0.988 0.716 0.129
O 0.719 0.570 0.299
O 0.326 0.745 0.192
O 0.264 0.428 0.701
O 0.731 0.244 0.816
O 0.712 0.684 0.010
O 0.168 0.697 0.501
O 0.329 0.311 0.997
O 0.810 0.309 0.491
O 0.557 0.523 0.631
O 0.027 0.603 0.905
O 0.454 0.457 0.408
O 0.015 0.384 0.104
Sr has 7 or 8 O at 2.41–2.83 Å; Eu has 7 or 8 O at 2.34–2.73 Å (uncounted ones from 2.81); Mn has 5 O at 1.98–2.13 Å; Mo has 5 or 6 O at 1.84–2.25 Å (uncounted ones from 2.25); Pb has 4 to 8 O at 2.22–2.85 Å (uncounted ones from 2.76); Mo–Mo contacts of 2.51–2.65 Å.
By those neighbours, the Sr polyhedra share faces with one another and form isolated groups; the Eu polyhedra share faces with one another and form isolated groups; no two Mn share an anion; the Mo polyhedra share corners and edges with one another and form chains; the Pb polyhedra share corners with one another and form isolated groups and chains. All the bonds between cations and anions together form a three-dimensional network.

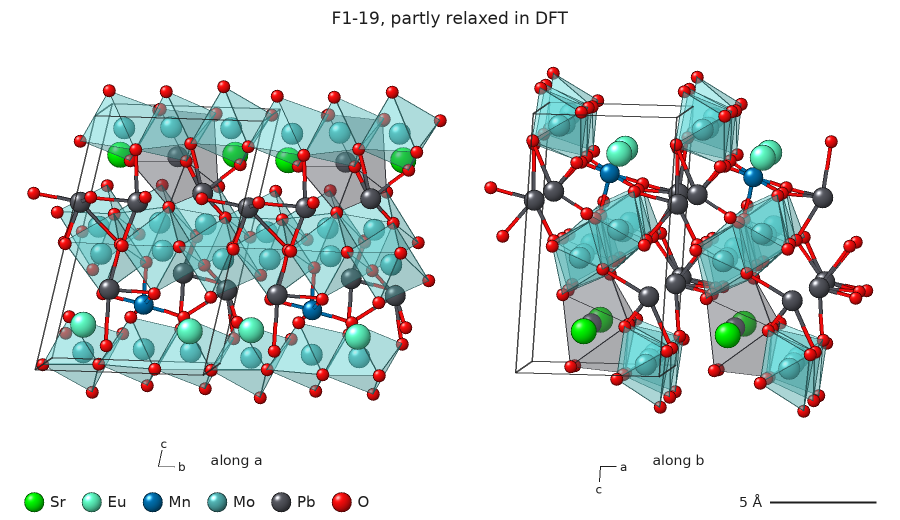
F1-19, partly relaxed in DFT, seen along a (left) and along b (right), with its conventional cell outlined. Polyhedra are drawn round Mo and Pb where four to nine neighbours enclose it, and the bonds of Sr and Eu are left out.

Volume 12.95 Å³/atom. Energy +15.4 meV/atom above DFT's lowest, where the learned potential had +7.7 above its own lowest of these.
On the final k-mesh, 3×3×2, the largest force is 0.188 eV/Å.
The gap is 0.04 eV, and direct to within 0.005 eV.
The valence top lies at k = (-0.333, 0.333, 0.500) in the calculated cell's axes in the up spin, and is 86% Eu f, 9% Mo d and 4% O p. Its inverse masses along x, y and z are 0.03, 0.03 and 0.02 per electron mass.
The conduction bottom lies at k = (0.000, 0.333, 0.000) in the calculated cell's axes in the up spin, and is 91% Eu f, 5% Mo d and 3% O p. Its inverse masses along x, y and z are 0.06, 0.03 and 0.01 per electron mass.
The net moment's size is 17.25 μB for the 60 atoms, with Mn 4.14, Mo -0.68 to 0.11 and Eu 6.07 to 6.10 in the atoms' spheres.
The relaxation and the bands in r²SCAN+rVV10 took 14865 s on 60 CPU cores (Intel(R) Xeon(R) Processor), not counting earlier runs of it.
The density of states per eV and atom, smeared by 0.1 eV, against the energy in eV from the valence top. An orbital's share counts only what lies in the atoms' spheres. Energies with no states are left out. Columns: total, O p, Mn d, Mo d, Eu f, Pb p, up, down.
-8.0: 0.02 0.01 0.00 0.00 0.00 0.00 0.01 0.00
-7.8: 0.18 0.08 0.00 0.03 0.00 0.00 0.10 0.08
-7.6: 0.36 0.16 0.00 0.06 0.00 0.00 0.19 0.18
-7.4: 0.48 0.21 0.00 0.08 0.00 0.01 0.24 0.24
-7.2: 0.66 0.30 0.00 0.11 0.00 0.01 0.34 0.33
-7.0: 0.65 0.30 0.00 0.11 0.00 0.01 0.32 0.33
-6.8: 0.61 0.29 0.00 0.10 0.00 0.01 0.31 0.30
-6.6: 0.61 0.29 0.00 0.09 0.00 0.01 0.31 0.30
-6.4: 0.66 0.32 0.00 0.10 0.00 0.01 0.32 0.33
-6.2: 0.64 0.32 0.00 0.09 0.00 0.01 0.32 0.31
-6.0: 0.67 0.34 0.01 0.09 0.00 0.01 0.35 0.33
-5.8: 0.80 0.42 0.01 0.10 0.00 0.01 0.40 0.40
-5.6: 0.83 0.45 0.01 0.10 0.00 0.01 0.42 0.41
-5.4: 0.80 0.44 0.01 0.08 0.00 0.01 0.41 0.39
-5.2: 0.70 0.39 0.01 0.06 0.00 0.01 0.34 0.35
-5.0: 0.65 0.37 0.01 0.05 0.00 0.01 0.33 0.32
-4.8: 0.67 0.38 0.01 0.05 0.00 0.01 0.34 0.33
-4.6: 0.67 0.39 0.01 0.04 0.00 0.01 0.34 0.33
-4.4: 0.76 0.46 0.01 0.04 0.00 0.01 0.37 0.40
-4.2: 0.85 0.54 0.01 0.04 0.00 0.01 0.42 0.43
-4.0: 0.95 0.61 0.01 0.04 0.00 0.01 0.48 0.47
-3.8: 0.97 0.64 0.01 0.04 0.00 0.01 0.48 0.49
-3.6: 0.87 0.58 0.01 0.03 0.00 0.01 0.43 0.44
-3.4: 0.72 0.48 0.01 0.03 0.00 0.01 0.35 0.37
-3.2: 0.61 0.40 0.01 0.03 0.00 0.01 0.30 0.31
-3.0: 0.54 0.34 0.01 0.03 0.00 0.01 0.27 0.27
-2.8: 0.48 0.29 0.01 0.02 0.00 0.01 0.24 0.24
-2.6: 0.42 0.23 0.03 0.02 0.00 0.01 0.22 0.20
-2.4: 0.30 0.14 0.06 0.02 0.00 0.01 0.19 0.11
-2.2: 0.11 0.04 0.04 0.01 0.00 0.00 0.09 0.02
-2.0: 0.09 0.02 0.01 0.03 0.00 0.00 0.06 0.03
-1.8: 0.37 0.09 0.02 0.16 0.00 0.00 0.20 0.17
-1.6: 0.28 0.07 0.02 0.12 0.00 0.00 0.16 0.12
-1.4: 0.13 0.03 0.00 0.07 0.00 0.00 0.07 0.06
-1.2: 0.37 0.08 0.00 0.17 0.01 0.00 0.18 0.19
-1.0: 0.42 0.07 0.00 0.14 0.13 0.01 0.28 0.15
-0.8: 0.48 0.06 0.01 0.11 0.24 0.00 0.38 0.10
-0.6: 0.50 0.07 0.01 0.13 0.21 0.00 0.37 0.13
-0.4: 0.43 0.04 0.02 0.06 0.26 0.00 0.38 0.04
-0.2: 0.14 0.01 0.00 0.03 0.09 0.00 0.11 0.03
0.0: 0.18 0.01 0.00 0.04 0.11 0.00 0.13 0.05
0.2: 0.04 0.00 0.00 0.01 0.03 0.00 0.04 0.00
0.4: 0.21 0.04 0.00 0.11 0.01 0.01 0.13 0.09
0.6: 0.37 0.06 0.00 0.19 0.01 0.02 0.18 0.19
0.8: 0.38 0.06 0.00 0.21 0.00 0.02 0.19 0.20
1.0: 0.40 0.06 0.00 0.23 0.00 0.02 0.19 0.21
1.2: 0.33 0.05 0.00 0.20 0.00 0.01 0.17 0.17
1.4: 0.29 0.04 0.00 0.17 0.00 0.01 0.14 0.15
1.6: 0.12 0.02 0.00 0.06 0.00 0.01 0.07 0.05
1.8: 0.14 0.02 0.00 0.06 0.00 0.02 0.08 0.06
2.0: 0.41 0.06 0.01 0.22 0.00 0.03 0.18 0.24
2.2: 0.68 0.10 0.01 0.40 0.00 0.03 0.34 0.34
2.4: 0.73 0.10 0.04 0.42 0.00 0.03 0.36 0.36
2.6: 0.47 0.06 0.05 0.22 0.00 0.03 0.20 0.27
2.8: 0.42 0.05 0.06 0.15 0.00 0.04 0.18 0.24
3.0: 0.38 0.05 0.03 0.14 0.00 0.04 0.17 0.21
3.2: 0.34 0.05 0.02 0.13 0.00 0.03 0.16 0.18
3.4: 0.34 0.05 0.01 0.12 0.00 0.04 0.17 0.17
3.6: 0.39 0.06 0.01 0.14 0.00 0.04 0.21 0.18
3.8: 0.42 0.06 0.01 0.15 0.00 0.05 0.20 0.21
4.0: 0.47 0.08 0.01 0.18 0.00 0.05 0.23 0.24
4.2: 0.51 0.09 0.02 0.20 0.00 0.05 0.24 0.27
4.4: 0.48 0.09 0.01 0.19 0.00 0.04 0.24 0.24
4.6: 0.50 0.09 0.01 0.20 0.01 0.04 0.25 0.25
4.8: 0.59 0.11 0.01 0.22 0.02 0.05 0.28 0.31
5.0: 0.61 0.11 0.01 0.20 0.06 0.05 0.26 0.34
5.2: 0.55 0.09 0.01 0.14 0.08 0.06 0.23 0.31
5.4: 0.48 0.08 0.00 0.09 0.09 0.07 0.20 0.28
5.6: 0.66 0.08 0.00 0.07 0.28 0.06 0.19 0.47
5.8: 0.71 0.08 0.00 0.06 0.32 0.06 0.18 0.53
6.0: 0.44 0.06 0.00 0.04 0.11 0.06 0.15 0.29

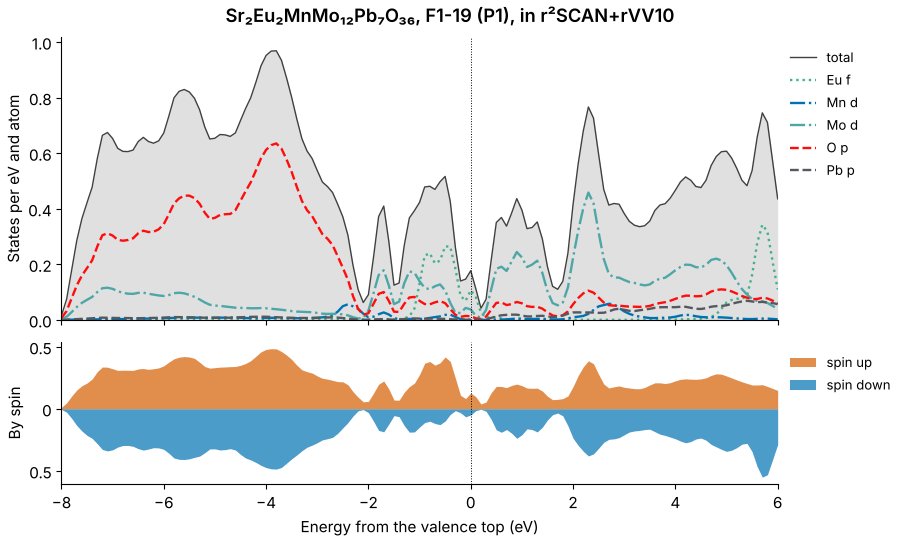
Density of states of F1-19, smeared by 0.1 eV. The gap on the k-mesh is 0.04 eV. The valence top has most weight on Eu f, and the conduction bottom on Eu f. No bands along a path were calculated for this cell of 60 atoms.

F1-2, an ordering of polymorph F1, has 60 atoms in the cell that was calculated.
The relaxation didn't finish. Its last structure:
P1; a 7.690, b 9.016, c 12.428, α 75.6, β 85.4, γ 66.7
Sr 0.454 0.493 0.834
Sr 0.937 0.052 0.658
Eu 0.560 0.189 0.161
Eu 0.595 0.818 0.149
Mn 0.492 0.513 0.242
Mo 0.628 0.200 0.441
Mo 0.175 0.541 0.053
Mo 0.348 0.125 0.532
Mo 0.897 0.798 0.962
Mo 0.630 0.924 0.435
Mo 0.171 0.184 0.038
Mo 0.353 0.755 0.562
Mo 0.869 0.447 0.963
Mo 0.630 0.553 0.465
Mo 0.157 0.843 0.049
Mo 0.357 0.472 0.564
Mo 0.896 0.144 0.959
Pb 0.372 0.876 0.818
Pb 0.529 0.130 0.833
Pb 0.967 0.324 0.310
Pb 0.849 0.722 0.699
Pb 0.175 0.947 0.299
Pb 0.011 0.362 0.685
Pb 0.010 0.652 0.347
O 0.708 0.268 0.285
O 0.316 0.428 0.190
O 0.220 0.111 0.684
O 0.765 0.901 0.804
O 0.697 0.340 0.019
O 0.189 0.361 0.506
O 0.338 0.972 0.998
O 0.821 0.981 0.489
O 0.532 0.205 0.596
O 0.054 0.274 0.880
O 0.433 0.154 0.367
O 0.011 0.053 0.119
O 0.720 0.913 0.285
O 0.346 0.066 0.181
O 0.243 0.770 0.702
O 0.735 0.568 0.824
O 0.707 0.010 0.014
O 0.191 0.019 0.502
O 0.346 0.647 0.988
O 0.799 0.661 0.486
O 0.532 0.875 0.593
O 0.052 0.941 0.887
O 0.457 0.799 0.405
O 0.986 0.723 0.128
O 0.726 0.574 0.297
O 0.329 0.754 0.193
O 0.262 0.430 0.707
O 0.745 0.234 0.813
O 0.725 0.677 0.016
O 0.167 0.693 0.506
O 0.340 0.314 0.001
O 0.801 0.314 0.490
O 0.552 0.527 0.631
O 0.045 0.595 0.906
O 0.455 0.465 0.410
O 0.014 0.384 0.105
Sr has 8 or 9 O at 2.49–2.94 Å (uncounted ones from 3.04); Eu has 7 or 8 O at 2.26–2.65 Å; Mn has 5 O at 1.99–2.28 Å; Mo has 6 O at 1.87–2.22 Å; Pb has 3 to 5 O at 2.18–2.70 Å (uncounted ones from 2.77); Mo–Mo contacts of 2.50–2.68 Å.
By those neighbours, the Sr polyhedra share corners with one another and form chains; the Eu polyhedra share faces with one another and form isolated groups; no two Mn share an anion; the Mo polyhedra share edges with one another and form chains; the Pb polyhedra share corners with one another and form isolated groups. All the bonds between cations and anions together form a three-dimensional network.
Volume 12.77 Å³/atom. Energy +22.2 meV/atom above DFT's lowest, where the learned potential had +2.9 above its own lowest of these.
On the final k-mesh, 3×3×2, the largest force is 0.894 eV/Å.
The gap is 0.06 eV, and the smallest direct one 0.07 eV.
The valence top lies at k = (0.333, 0.333, 0.500) in the calculated cell's axes in the up spin, and is 42% Eu f, 34% Mo d, 17% O p and 4% Mn d. Its inverse masses along x, y and z are 0.08, 0.10 and 0.06 per electron mass.
The conduction bottom lies at k = (0.333, 0.000, 0.000) in the calculated cell's axes in the up spin, and is 88% Eu f, 6% Mo d and 5% O p. Its inverse masses along x, y and z are 0.02, -0.02 and 0.01 per electron mass.
The net moment's size is 17.00 μB for the 60 atoms, with Mn 4.17, Mo -0.16 to 0.06 and Eu 5.97 in the atoms' spheres.
The relaxation and the bands in r²SCAN+rVV10 took 22791 s on 60 CPU cores (AMD EPYC), not counting earlier runs of it.

F1-SQS, a special quasirandom structure of polymorph F1, has 60 atoms in the cell that was calculated.
The relaxation didn't finish. Its last structure:
P1; a 7.645, b 9.122, c 12.371, α 75.9, β 86.5, γ 66.6
Sr 0.428 0.493 0.832
Sr 0.954 0.046 0.675
Eu 0.565 0.175 0.166
Eu 0.907 0.712 0.682
Mn 0.512 0.505 0.244
Mo 0.633 0.193 0.452
Mo 0.174 0.537 0.053
Mo 0.351 0.121 0.540
Mo 0.890 0.806 0.955
Mo 0.635 0.920 0.447
Mo 0.166 0.185 0.036
Mo 0.347 0.758 0.564
Mo 0.863 0.457 0.950
Mo 0.627 0.552 0.471
Mo 0.169 0.819 0.048
Mo 0.349 0.478 0.560
Mo 0.872 0.175 0.948
Pb 0.461 0.828 0.831
Pb 0.591 0.820 0.142
Pb 0.508 0.140 0.823
Pb 0.985 0.305 0.330
Pb 0.168 0.940 0.297
Pb 0.996 0.359 0.675
Pb 0.000 0.649 0.341
O 0.714 0.260 0.299
O 0.331 0.433 0.185
O 0.234 0.110 0.690
O 0.757 0.902 0.796
O 0.687 0.351 0.012
O 0.185 0.358 0.504
O 0.332 0.973 0.995
O 0.821 0.972 0.518
O 0.524 0.216 0.603
O 0.050 0.285 0.874
O 0.442 0.147 0.373
O 0.008 0.046 0.099
O 0.749 0.910 0.308
O 0.316 0.080 0.184
O 0.225 0.768 0.701
O 0.734 0.573 0.809
O 0.709 0.025 0.997
O 0.185 0.021 0.504
O 0.348 0.645 0.981
O 0.802 0.656 0.504
O 0.526 0.869 0.603
O 0.041 0.952 0.897
O 0.459 0.800 0.409
O 0.989 0.716 0.125
O 0.736 0.559 0.312
O 0.320 0.738 0.193
O 0.224 0.459 0.699
O 0.745 0.242 0.805
O 0.707 0.687 0.993
O 0.156 0.703 0.501
O 0.333 0.309 0.999
O 0.802 0.311 0.503
O 0.540 0.528 0.637
O 0.041 0.596 0.899
O 0.455 0.463 0.410
O 0.010 0.390 0.099
Sr has 8 or 9 O at 2.46–2.87 Å; Eu has 8 or 9 O at 2.37–2.84 Å; Mn has 5 O at 1.99–2.22 Å; Mo has 6 O at 1.89–2.23 Å; Pb has 3 to 8 O at 2.23–2.82 Å (uncounted ones from 2.80); Mo–Mo contacts of 2.50–2.66 Å.
By those neighbours, the Sr polyhedra share corners with one another and form chains; no two Eu share an anion; no two Mn share an anion; the Mo polyhedra share edges with one another and form chains; the Pb polyhedra share corners and edges with one another and form chains. All the bonds between cations and anions together form a three-dimensional network.
Volume 12.78 Å³/atom. Energy +57.8 meV/atom above DFT's lowest, where the learned potential had +21.1 above its own lowest of these.
On the final k-mesh, 3×3×2, the largest force is 0.499 eV/Å.
It is a metal, with 0.209 states per eV and atom at the Fermi level (0.195 up and 0.014 down), whose weight in the atoms' spheres is 55% Eu f, 31% Mo d and 11% O p.
The net moment's size is 13.00 μB for the 60 atoms, with Mn -0.89, Mo -0.03 to 0.51 and Eu 6.12 to 6.24 in the atoms' spheres.
The relaxation and the bands in r²SCAN+rVV10 took 22794 s on 60 CPU cores (Intel(R) Xeon(R) Processor), not counting earlier runs of it.

F2-1, one ordering of polymorph F2, has 60 atoms in the cell that was calculated.
The relaxation didn't finish. Its last structure:
P1; a 8.360, b 8.809, c 12.538, α 73.0, β 88.9, γ 71.0
Sr 0.454 0.872 0.833
Sr 0.564 0.794 0.156
Eu 0.444 0.468 0.836
Eu 0.543 0.193 0.165
Mn 0.291 0.506 0.299
Mo 0.648 0.202 0.433
Mo 0.160 0.534 0.042
Mo 0.395 0.113 0.522
Mo 0.874 0.796 0.976
Mo 0.631 0.920 0.439
Mo 0.155 0.185 0.019
Mo 0.429 0.736 0.550
Mo 0.851 0.446 0.965
Mo 0.662 0.549 0.460
Mo 0.158 0.815 0.045
Mo 0.408 0.460 0.552
Mo 0.859 0.159 0.970
Pb 0.779 0.150 0.719
Pb 0.097 0.934 0.632
Pb 0.949 0.334 0.302
Pb 0.829 0.710 0.713
Pb 0.205 0.949 0.291
Pb 0.088 0.347 0.659
Pb 0.950 0.723 0.327
O 0.715 0.269 0.286
O 0.305 0.417 0.173
O 0.261 0.090 0.667
O 0.737 0.902 0.815
O 0.712 0.321 0.044
O 0.247 0.357 0.476
O 0.285 0.992 0.973
O 0.817 0.985 0.489
O 0.556 0.200 0.587
O 0.988 0.300 0.869
O 0.456 0.151 0.360
O 0.028 0.027 0.104
O 0.712 0.932 0.287
O 0.335 0.070 0.156
O 0.339 0.728 0.702
O 0.683 0.578 0.839
O 0.737 0.968 0.040
O 0.252 0.991 0.487
O 0.303 0.666 0.964
O 0.806 0.668 0.492
O 0.564 0.872 0.606
O 0.994 0.963 0.905
O 0.488 0.789 0.384
O 0.013 0.680 0.133
O 0.773 0.582 0.308
O 0.293 0.734 0.190
O 0.326 0.395 0.695
O 0.673 0.235 0.857
O 0.730 0.658 0.025
O 0.239 0.679 0.498
O 0.290 0.339 0.975
O 0.808 0.314 0.488
O 0.603 0.500 0.627
O 0.992 0.610 0.903
O 0.495 0.465 0.397
O 0.024 0.364 0.099
Sr has 6 or 7 O at 2.45–2.91 Å (uncounted ones from 2.98); Eu has 6 O at 2.26–2.68 Å; Mn has 4 O at 1.94–2.32 Å; Mo has 6 O at 1.88–2.22 Å; Pb has 3 or 4 O at 2.14–2.62 Å (uncounted ones from 2.64); Mo–Mo contacts of 2.48–2.80 Å.
By those neighbours, no two Sr share an anion; no two Eu share an anion; no two Mn share an anion; the Mo polyhedra share edges with one another and form chains; the Pb polyhedra share corners with one another and form isolated groups. All the bonds between cations and anions together form a three-dimensional network.
Volume 13.86 Å³/atom. Energy +25.0 meV/atom above DFT's lowest, where the learned potential had +2.6 above its own lowest of these.
On the final k-mesh, 3×3×2, the largest force is 0.172 eV/Å.
It is a metal, with 0.135 states per eV and atom at the Fermi level (0.095 up and 0.040 down), whose weight in the atoms' spheres is 63% Eu f, 23% Mo d and 11% O p.
The net moment's size is 18.70 μB for the 60 atoms, with Mn 4.25, Mo -0.02 to 0.25 and Eu 6.06 in the atoms' spheres.
The relaxation and the bands in r²SCAN+rVV10 took 24064 s on 60 CPU cores (AMD EPYC), not counting earlier runs of it.

F2-2, an ordering of polymorph F2, has 60 atoms in the cell that was calculated.
The relaxation didn't finish. Its last structure:
P1; a 8.293, b 8.821, c 12.637, α 73.4, β 89.4, γ 70.3
Sr 0.449 0.874 0.834
Sr 0.432 0.472 0.839
Eu 0.562 0.801 0.155
Eu 0.542 0.194 0.163
Mn 0.290 0.506 0.301
Mo 0.654 0.196 0.431
Mo 0.156 0.537 0.046
Mo 0.399 0.112 0.520
Mo 0.867 0.804 0.977
Mo 0.635 0.916 0.437
Mo 0.151 0.185 0.025
Mo 0.431 0.733 0.549
Mo 0.845 0.452 0.966
Mo 0.665 0.545 0.458
Mo 0.156 0.818 0.048
Mo 0.411 0.458 0.549
Mo 0.853 0.165 0.972
Pb 0.781 0.152 0.721
Pb 0.094 0.941 0.624
Pb 0.951 0.333 0.301
Pb 0.832 0.712 0.716
Pb 0.202 0.946 0.295
Pb 0.086 0.350 0.650
Pb 0.951 0.719 0.327
O 0.720 0.262 0.286
O 0.303 0.418 0.177
O 0.264 0.091 0.662
O 0.733 0.907 0.815
O 0.704 0.330 0.043
O 0.246 0.357 0.474
O 0.288 0.989 0.980
O 0.826 0.976 0.484
O 0.564 0.196 0.584
O 0.985 0.303 0.875
O 0.459 0.150 0.359
O 0.024 0.029 0.107
O 0.709 0.926 0.284
O 0.337 0.062 0.162
O 0.339 0.735 0.694
O 0.683 0.586 0.838
O 0.724 0.975 0.042
O 0.254 0.992 0.483
O 0.298 0.667 0.968
O 0.812 0.662 0.490
O 0.571 0.869 0.601
O 0.992 0.965 0.909
O 0.489 0.786 0.384
O 0.008 0.686 0.135
O 0.767 0.583 0.303
O 0.301 0.732 0.191
O 0.325 0.394 0.688
O 0.676 0.235 0.857
O 0.716 0.671 0.025
O 0.240 0.679 0.494
O 0.286 0.335 0.985
O 0.818 0.309 0.486
O 0.608 0.497 0.624
O 0.988 0.614 0.908
O 0.499 0.460 0.396
O 0.017 0.371 0.102
Sr has 6 O at 2.33–2.74 Å; Eu has 6 O at 2.33–2.71 Å (uncounted ones from 2.80); Mn has 4 O at 1.92–2.30 Å; Mo has 6 O at 1.87–2.25 Å; Pb has 3 to 5 O at 2.13–2.59 Å; Mo–Mo contacts of 2.48–2.82 Å.
By those neighbours, the Sr polyhedra share faces with one another and form isolated groups; the Eu polyhedra share edges with one another and form isolated groups; no two Mn share an anion; the Mo polyhedra share edges with one another and form chains; the Pb polyhedra share corners with one another and form isolated groups. All the bonds between cations and anions together form a three-dimensional network.
Volume 13.84 Å³/atom. Energy +27.7 meV/atom above DFT's lowest, where the learned potential had +8.0 above its own lowest of these.
On the final k-mesh, 3×3×2, the largest force is 0.211 eV/Å.
It is a metal, with 0.124 states per eV and atom at the Fermi level (0.116 up and 0.008 down), whose weight in the atoms' spheres is 73% Eu f, 16% Mo d and 8% O p.
The net moment's size is 17.00 μB for the 60 atoms, with Mn 4.24, Mo -0.27 to 0.04 and Eu 6.06 to 6.14 in the atoms' spheres.
The relaxation and the bands in r²SCAN+rVV10 took 28142 s on 60 CPU cores (Intel(R) Xeon(R) Processor), not counting earlier runs of it.

F3-1, one ordering of polymorph F3, has 60 atoms in the cell that was calculated.
Its relaxation, from the learned potential's structure, with the volume in Å³/atom, the pressure in GPa, the largest force in eV/Å and the energy in meV/atom above the last step's:
12.391 +1.54 0.608 +3.04
12.457 +0.09 0.324 +0.66
12.457 +0.13 0.270 +0.68
12.451 0.00 0.551 +0.90
12.462 -0.01 0.152 +0.15
12.458 -0.14 0.207 +0.28
12.462 -0.11 0.096 +0.06
12.449 +0.05 0.161 +0.20
12.452 +0.08 0.288 0.00
The relaxation didn't finish. Its last structure:
P1; a 5.809, b 11.197, c 13.086, α 64.9, β 77.2, γ 89.9
Sr 0.017 0.356 0.000
Sr 0.161 0.811 0.664
Eu 0.682 0.309 0.674
Eu 0.491 0.862 0.000
Mn 0.520 0.178 0.003
Mo 0.914 0.808 0.166
Mo 0.760 0.640 0.500
Mo 0.926 0.026 0.162
Mo 0.747 0.860 0.497
Mo 0.602 0.474 0.833
Mo 0.424 0.307 0.167
Mo 0.575 0.692 0.833
Mo 0.412 0.526 0.167
Mo 0.243 0.140 0.500
Mo 0.073 0.975 0.832
Mo 0.258 0.357 0.502
Mo 0.099 0.188 0.838
Pb 0.827 0.478 0.328
Pb 0.816 0.183 0.342
Pb 0.353 0.983 0.319
Pb 0.672 0.020 0.665
Pb 0.003 0.649 0.999
Pb 0.347 0.685 0.341
Pb 0.170 0.521 0.664
O 0.529 0.254 0.481
O 0.329 0.056 0.869
O 0.310 0.561 0.857
O 0.167 0.424 0.141
O 0.647 0.658 0.189
O 0.217 0.169 0.134
O 0.171 0.678 0.142
O 0.004 0.489 0.525
O 0.917 0.868 0.000
O 0.882 0.710 0.332
O 0.881 0.958 0.329
O 0.608 0.791 0.666
O 0.197 0.931 0.129
O 0.006 0.743 0.523
O 0.972 0.243 0.529
O 0.831 0.107 0.804
O 0.370 0.300 0.864
O 0.816 0.851 0.814
O 0.882 0.354 0.808
O 0.670 0.159 0.190
O 0.635 0.538 0.667
O 0.577 0.373 0.000
O 0.539 0.628 0.999
O 0.291 0.456 0.335
O 0.866 0.603 0.810
O 0.675 0.410 0.186
O 0.636 0.908 0.186
O 0.495 0.755 0.481
O 0.971 0.996 0.519
O 0.528 0.505 0.480
O 0.497 0.006 0.478
O 0.301 0.818 0.854
O 0.288 0.211 0.332
O 0.203 0.039 0.667
O 0.247 0.292 0.670
O 0.890 0.134 0.999
Sr has 9 O at 2.56–3.06 Å (uncounted ones from 3.12); Eu has 8 O at 2.47–2.89 Å (uncounted ones from 2.98); Mn has 4 O at 2.12–2.20 Å; Mo has 6 O at 1.92–2.20 Å; Pb has 6 or 7 O at 2.34–2.86 Å (uncounted ones from 2.88); Mo–Mo contacts of 2.42–2.46 Å.
By those neighbours, no two Sr share an anion; no two Eu share an anion; no two Mn share an anion; the Mo polyhedra share corners and edges with one another and form a three-dimensional network; the Pb polyhedra share corners and edges with one another and form sheets. All the bonds between cations and anions together form a three-dimensional network.

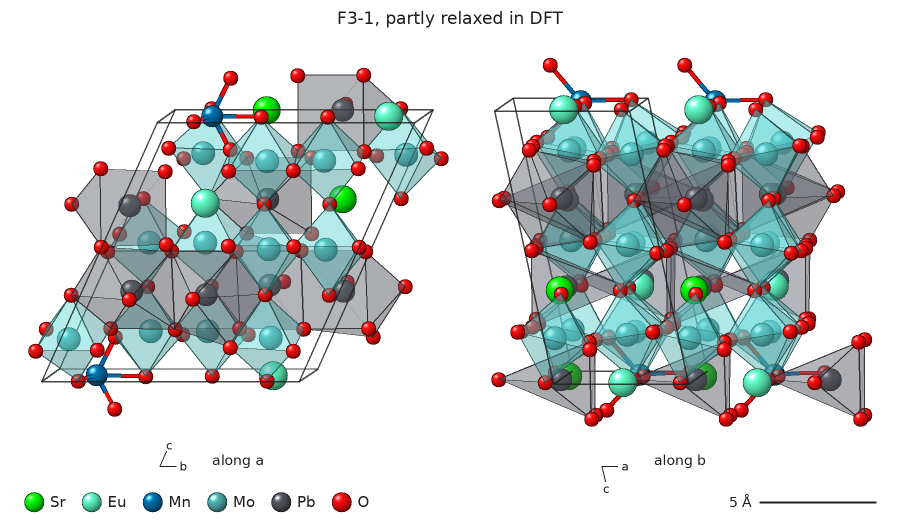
F3-1, partly relaxed in DFT, seen along a (left) and along b (right), with its conventional cell outlined. Polyhedra are drawn round Mo and Pb, and the bonds of Sr and Eu are left out.

Volume 12.45 Å³/atom. Energy 0.0 meV/atom above DFT's lowest, where the learned potential had +5.7 above its own lowest of these.
On the final k-mesh, 4×2×2, the largest force is 0.064 eV/Å.
It is a metal, with 0.245 states per eV and atom at the Fermi level (0.172 up and 0.072 down), whose weight in the atoms' spheres is 44% Mo d, 39% Eu f and 14% O p.
The net moment's size is 18.60 μB for the 60 atoms, with Mn 4.35, Mo -0.37 to 0.43 and Eu 6.23 to 6.24 in the atoms' spheres.
The relaxation and the bands in r²SCAN+rVV10 took 19229 s on 60 CPU cores (Intel(R) Xeon(R) Processor), not counting earlier runs of it.
The density of states per eV and atom, smeared by 0.1 eV, against the energy in eV from the Fermi level. An orbital's share counts only what lies in the atoms' spheres. Energies with no states are left out. Columns: total, O p, Mn d, Sr d, Mo d, Eu d, Eu f, Pb s, Pb p, up, down.
-8.0: 0.18 0.09 0.00 0.00 0.04 0.00 0.00 0.00 0.00 0.10 0.08
-7.8: 0.29 0.14 0.00 0.00 0.05 0.00 0.00 0.00 0.00 0.15 0.14
-7.6: 0.43 0.20 0.00 0.00 0.07 0.00 0.00 0.00 0.01 0.23 0.21
-7.4: 0.63 0.30 0.00 0.00 0.10 0.00 0.00 0.00 0.01 0.33 0.31
-7.2: 0.67 0.32 0.00 0.00 0.10 0.00 0.00 0.01 0.01 0.34 0.34
-7.0: 0.66 0.32 0.00 0.00 0.09 0.00 0.00 0.01 0.01 0.34 0.33
-6.8: 0.70 0.35 0.00 0.00 0.09 0.00 0.00 0.01 0.01 0.35 0.35
-6.6: 0.68 0.34 0.00 0.00 0.09 0.00 0.00 0.01 0.01 0.34 0.34
-6.4: 0.70 0.35 0.00 0.00 0.09 0.00 0.00 0.01 0.01 0.35 0.35
-6.2: 0.63 0.32 0.00 0.00 0.07 0.00 0.00 0.01 0.01 0.32 0.31
-6.0: 0.71 0.37 0.01 0.00 0.07 0.00 0.00 0.01 0.01 0.36 0.35
-5.8: 0.73 0.40 0.01 0.00 0.07 0.00 0.00 0.01 0.01 0.37 0.37
-5.6: 0.73 0.41 0.01 0.00 0.06 0.00 0.00 0.01 0.01 0.36 0.37
-5.4: 0.71 0.41 0.01 0.00 0.06 0.00 0.00 0.01 0.01 0.36 0.35
-5.2: 0.79 0.45 0.01 0.00 0.06 0.00 0.00 0.01 0.01 0.41 0.38
-5.0: 0.76 0.44 0.01 0.00 0.06 0.00 0.00 0.01 0.01 0.39 0.38
-4.8: 0.71 0.42 0.01 0.00 0.05 0.00 0.00 0.01 0.01 0.36 0.35
-4.6: 0.69 0.42 0.01 0.00 0.04 0.00 0.00 0.01 0.01 0.34 0.35
-4.4: 0.67 0.41 0.01 0.00 0.04 0.00 0.00 0.01 0.01 0.34 0.33
-4.2: 0.84 0.53 0.01 0.00 0.04 0.00 0.00 0.02 0.01 0.42 0.42
-4.0: 0.92 0.61 0.01 0.00 0.03 0.00 0.00 0.02 0.01 0.46 0.46
-3.8: 1.03 0.71 0.01 0.00 0.03 0.00 0.00 0.02 0.01 0.52 0.51
-3.6: 0.96 0.67 0.01 0.00 0.02 0.00 0.00 0.01 0.01 0.45 0.51
-3.4: 0.59 0.40 0.02 0.00 0.02 0.00 0.00 0.02 0.01 0.28 0.31
-3.2: 0.45 0.24 0.05 0.00 0.02 0.00 0.00 0.03 0.01 0.26 0.19
-3.0: 0.42 0.22 0.03 0.00 0.02 0.00 0.00 0.05 0.01 0.23 0.19
-2.8: 0.33 0.18 0.01 0.00 0.02 0.00 0.00 0.05 0.01 0.17 0.16
-2.6: 0.15 0.07 0.03 0.00 0.01 0.00 0.00 0.02 0.00 0.09 0.05
-2.4: 0.07 0.02 0.02 0.00 0.02 0.00 0.00 0.00 0.00 0.06 0.02
-2.2: 0.12 0.03 0.04 0.00 0.03 0.00 0.00 0.00 0.00 0.10 0.02
-2.0: 0.18 0.04 0.03 0.00 0.07 0.00 0.00 0.00 0.00 0.11 0.06
-1.8: 0.20 0.04 0.01 0.00 0.09 0.00 0.00 0.00 0.00 0.11 0.09
-1.6: 0.31 0.07 0.01 0.00 0.16 0.00 0.00 0.00 0.00 0.16 0.15
-1.4: 0.24 0.06 0.00 0.00 0.12 0.00 0.00 0.00 0.00 0.12 0.12
-1.2: 0.08 0.02 0.00 0.00 0.04 0.00 0.00 0.00 0.00 0.04 0.04
-1.0: 0.09 0.02 0.00 0.00 0.04 0.00 0.01 0.00 0.00 0.06 0.03
-0.8: 0.41 0.05 0.00 0.00 0.12 0.00 0.19 0.00 0.00 0.30 0.11
-0.6: 0.59 0.05 0.00 0.00 0.14 0.00 0.33 0.00 0.00 0.46 0.13
-0.4: 0.65 0.05 0.00 0.00 0.16 0.00 0.36 0.00 0.00 0.50 0.14
-0.2: 0.31 0.03 0.00 0.00 0.11 0.00 0.12 0.00 0.00 0.22 0.08
0.0: 0.24 0.03 0.00 0.00 0.08 0.00 0.09 0.00 0.00 0.18 0.06
0.2: 0.23 0.04 0.00 0.00 0.12 0.00 0.01 0.00 0.00 0.11 0.12
0.4: 0.25 0.04 0.00 0.00 0.14 0.00 0.00 0.00 0.00 0.13 0.11
0.6: 0.27 0.05 0.00 0.00 0.17 0.00 0.00 0.00 0.00 0.14 0.14
0.8: 0.35 0.05 0.00 0.00 0.22 0.00 0.00 0.00 0.00 0.18 0.16
1.0: 0.37 0.05 0.00 0.00 0.24 0.00 0.00 0.00 0.00 0.19 0.18
1.2: 0.37 0.05 0.00 0.00 0.24 0.00 0.00 0.00 0.01 0.17 0.21
1.4: 0.30 0.04 0.00 0.00 0.19 0.00 0.00 0.00 0.01 0.14 0.15
1.6: 0.25 0.03 0.00 0.00 0.15 0.00 0.00 0.00 0.01 0.13 0.13
1.8: 0.35 0.05 0.01 0.00 0.18 0.00 0.00 0.00 0.02 0.17 0.18
2.0: 0.36 0.04 0.02 0.00 0.17 0.00 0.00 0.00 0.03 0.17 0.19
2.2: 0.47 0.05 0.05 0.00 0.18 0.00 0.00 0.00 0.05 0.22 0.25
2.4: 0.55 0.06 0.07 0.00 0.21 0.00 0.00 0.00 0.05 0.23 0.32
2.6: 0.59 0.07 0.06 0.00 0.25 0.00 0.00 0.00 0.05 0.27 0.32
2.8: 0.59 0.08 0.04 0.00 0.25 0.00 0.00 0.00 0.06 0.27 0.31
3.0: 0.51 0.07 0.03 0.01 0.19 0.00 0.00 0.00 0.07 0.23 0.27
3.2: 0.43 0.06 0.02 0.01 0.14 0.00 0.00 0.00 0.06 0.20 0.23
3.4: 0.45 0.07 0.01 0.01 0.15 0.01 0.00 0.00 0.07 0.22 0.22
3.6: 0.42 0.07 0.01 0.01 0.14 0.01 0.00 0.00 0.06 0.21 0.21
3.8: 0.42 0.07 0.01 0.01 0.13 0.01 0.00 0.00 0.07 0.22 0.21
4.0: 0.41 0.07 0.00 0.01 0.12 0.01 0.00 0.00 0.07 0.20 0.21
4.2: 0.41 0.07 0.00 0.01 0.12 0.01 0.00 0.00 0.07 0.21 0.20
4.4: 0.50 0.09 0.00 0.01 0.15 0.02 0.00 0.00 0.08 0.27 0.23
4.6: 0.52 0.10 0.00 0.01 0.16 0.02 0.00 0.00 0.08 0.26 0.26
4.8: 0.47 0.09 0.00 0.01 0.14 0.02 0.00 0.00 0.07 0.23 0.24
5.0: 0.41 0.08 0.00 0.01 0.12 0.02 0.01 0.00 0.06 0.21 0.20
5.2: 0.42 0.08 0.00 0.01 0.13 0.03 0.01 0.00 0.04 0.23 0.19
5.4: 0.56 0.09 0.00 0.02 0.14 0.05 0.07 0.00 0.04 0.26 0.29
5.6: 0.64 0.09 0.00 0.03 0.12 0.06 0.14 0.00 0.04 0.27 0.37
5.8: 0.80 0.08 0.00 0.04 0.11 0.06 0.30 0.00 0.05 0.25 0.55
6.0: 0.61 0.07 0.00 0.05 0.08 0.05 0.18 0.00 0.05 0.21 0.40
6.2: 0.43 0.05 0.00 0.06 0.06 0.03 0.07 0.00 0.04 0.16 0.28

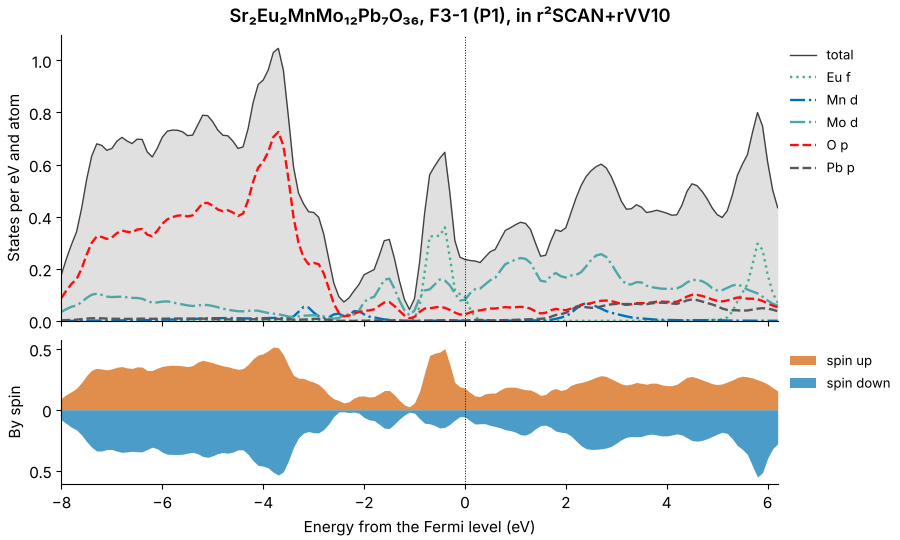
Density of states of F3-1, smeared by 0.1 eV. It is a metal. No bands along a path were calculated for this cell of 60 atoms.

F3-11, an ordering of polymorph F3, has 60 atoms in the cell that was calculated.
Its relaxation, from the learned potential's structure, with the volume in Å³/atom, the pressure in GPa, the largest force in eV/Å and the energy in meV/atom above the last step's:
12.395 +1.55 0.616 +2.72
12.454 +0.18 0.272 +0.25
12.454 +0.14 0.243 +0.26
12.445 +0.17 0.447 +0.45
12.454 +0.33 0.226 +0.26
12.461 -0.07 0.494 +0.29
12.475 -0.27 0.269 0.00
The relaxation didn't finish. Its last structure:
P1; a 5.803, b 11.212, c 13.113, α 115.3, β 102.5, γ 90.4
Sr 0.503 0.140 0.998
Sr 0.987 0.645 0.005
Eu 0.845 0.193 0.673
Eu 0.172 0.530 0.333
Mn 0.142 0.850 0.336
Mo 0.905 0.809 0.835
Mo 0.749 0.640 0.498
Mo 0.921 0.026 0.831
Mo 0.742 0.854 0.495
Mo 0.594 0.472 0.167
Mo 0.426 0.306 0.834
Mo 0.574 0.691 0.171
Mo 0.408 0.524 0.835
Mo 0.242 0.142 0.501
Mo 0.062 0.975 0.166
Mo 0.248 0.360 0.501
Mo 0.087 0.195 0.168
Pb 0.996 0.353 0.001
Pb 0.656 0.310 0.335
Pb 0.500 0.849 0.998
Pb 0.835 0.482 0.665
Pb 0.313 0.970 0.656
Pb 0.632 0.014 0.328
Pb 0.320 0.692 0.674
O 0.995 0.262 0.530
O 0.798 0.079 0.142
O 0.842 0.575 0.143
O 0.694 0.433 0.856
O 0.139 0.654 0.815
O 0.700 0.183 0.850
O 0.656 0.680 0.854
O 0.486 0.490 0.477
O 0.028 0.875 0.000
O 0.784 0.711 0.666
O 0.790 0.958 0.662
O 0.782 0.798 0.334
O 0.658 0.933 0.856
O 0.468 0.729 0.461
O 0.506 0.239 0.482
O 0.352 0.088 0.184
O 0.846 0.331 0.149
O 0.308 0.836 0.201
O 0.358 0.341 0.189
O 0.171 0.152 0.811
O 0.740 0.534 0.334
O 0.465 0.374 0.001
O 0.436 0.626 0.004
O 0.373 0.458 0.668
O 0.339 0.592 0.201
O 0.135 0.397 0.811
O 0.172 0.906 0.816
O 0.030 0.757 0.518
O 0.459 0.973 0.467
O 0.011 0.512 0.522
O 0.003 0.016 0.526
O 0.792 0.829 0.145
O 0.395 0.205 0.666
O 0.104 0.043 0.335
O 0.127 0.293 0.334
O 0.053 0.127 0.000
Sr has 8 or 10 O at 2.54–3.03 Å; Eu has 7 or 9 O at 2.45–2.95 Å (uncounted ones from 3.03); Mn has 4 O at 2.14–2.19 Å; Mo has 6 O at 1.93–2.25 Å; Pb has 6 to 8 O at 2.36–2.97 Å (uncounted ones from 2.87); Mo–Mo contacts of 2.42–2.46 Å.
By those neighbours, no two Sr share an anion; no two Eu share an anion; no two Mn share an anion; the Mo polyhedra share corners and edges with one another and form a three-dimensional network; the Pb polyhedra share corners, edges and faces with one another and form isolated groups and a three-dimensional network. All the bonds between cations and anions together form a three-dimensional network.

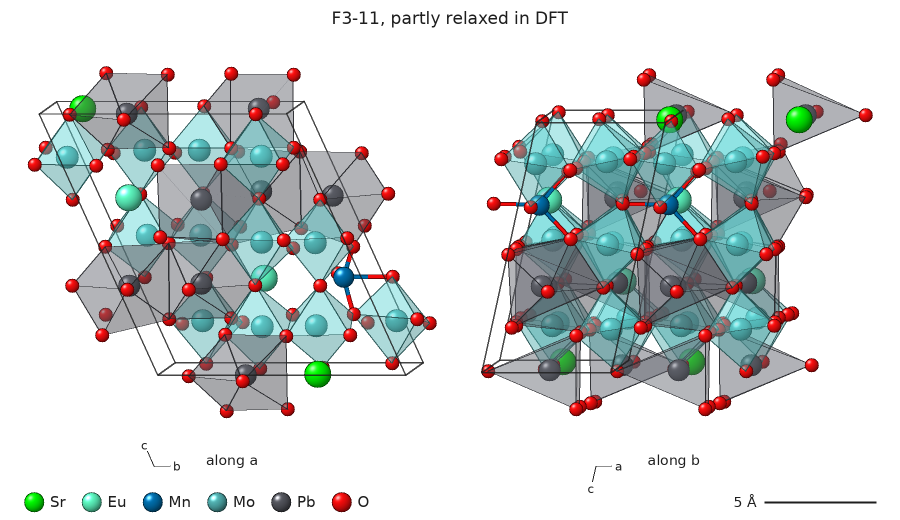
F3-11, partly relaxed in DFT, seen along a (left) and along b (right), with its conventional cell outlined. Polyhedra are drawn round Mo and Pb, and the bonds of Sr and Eu are left out.

Volume 12.48 Å³/atom. Energy +1.6 meV/atom above DFT's lowest, where the learned potential had +6.1 above its own lowest of these.
On the final k-mesh, 4×2×2, the largest force is 0.252 eV/Å.
It is a metal, with 0.267 states per eV and atom at the Fermi level (0.185 up and 0.081 down), whose weight in the atoms' spheres is 44% Mo d, 38% Eu f and 14% O p.
The net moment's size is 18.66 μB for the 60 atoms, with Mn 4.36, Mo -0.45 to 0.53 and Eu 6.21 to 6.24 in the atoms' spheres.
The relaxation and the bands in r²SCAN+rVV10 took 23170 s on 60 CPU cores (Intel(R) Xeon(R) Processor), not counting earlier runs of it.
The bands nearest the Fermi level, in eV from it, for the up spin:
Γ: -0.41 -0.37 -0.34 -0.31 -0.24 -0.18 -0.10 -0.04 0.07 0.44 0.48 0.59 0.71 0.88 0.95 1.02
X: -0.41 -0.38 -0.36 -0.34 -0.28 -0.09 -0.04 0.03 0.16 0.41 0.54 0.73 0.75 0.82 0.93 1.00
Y: -0.42 -0.41 -0.39 -0.36 -0.27 -0.06 -0.04 0.06 0.20 0.40 0.54 0.67 0.77 0.81 0.92 0.99
Z: -0.42 -0.38 -0.35 -0.24 -0.13 -0.04 0.01 0.06 0.26 0.31 0.48 0.69 0.75 0.79 0.81 0.90
R_2: -0.41 -0.40 -0.34 -0.25 -0.17 -0.04 -0.01 0.07 0.13 0.46 0.49 0.52 0.70 0.84 0.87 1.09
T_2: -0.43 -0.40 -0.39 -0.34 -0.30 -0.07 -0.06 0.08 0.23 0.42 0.52 0.66 0.75 0.83 0.96 0.99
U_2: -0.42 -0.40 -0.35 -0.34 -0.29 -0.08 -0.04 0.03 0.29 0.34 0.53 0.72 0.76 0.82 0.96 0.97
V_2: -0.41 -0.39 -0.38 -0.24 -0.13 -0.08 -0.06 0.01 0.20 0.42 0.53 0.55 0.77 0.78 0.96 1.00
0.2 of the way from Γ to X: -0.41 -0.38 -0.35 -0.31 -0.25 -0.16 -0.10 -0.03 0.07 0.44 0.50 0.59 0.72 0.87 0.94 1.03
0.4 of the way from Γ to X: -0.41 -0.38 -0.35 -0.32 -0.26 -0.12 -0.07 -0.02 0.07 0.45 0.53 0.59 0.76 0.84 0.93 1.04
0.6 of the way from Γ to X: -0.40 -0.39 -0.36 -0.34 -0.27 -0.10 -0.03 -0.01 0.10 0.45 0.52 0.64 0.80 0.83 0.91 1.04
0.8 of the way from Γ to X: -0.41 -0.38 -0.36 -0.34 -0.28 -0.09 -0.04 0.02 0.14 0.43 0.53 0.69 0.77 0.84 0.91 1.03
0.2 of the way from Y to Γ: -0.42 -0.41 -0.39 -0.35 -0.27 -0.06 -0.03 0.04 0.17 0.43 0.53 0.66 0.77 0.82 0.90 0.99
0.4 of the way from Y to Γ: -0.42 -0.39 -0.38 -0.33 -0.26 -0.07 -0.03 -0.01 0.12 0.46 0.52 0.62 0.79 0.82 0.89 1.00
0.6 of the way from Y to Γ: -0.42 -0.38 -0.36 -0.32 -0.25 -0.10 -0.07 -0.01 0.07 0.45 0.52 0.60 0.76 0.85 0.91 1.01
0.8 of the way from Y to Γ: -0.41 -0.38 -0.35 -0.31 -0.24 -0.16 -0.09 -0.03 0.07 0.44 0.50 0.59 0.72 0.87 0.93 1.02
0.2 of the way from Γ to Z: -0.41 -0.37 -0.35 -0.33 -0.26 -0.12 -0.09 -0.01 0.07 0.44 0.50 0.58 0.72 0.84 0.94 1.05
0.4 of the way from Γ to Z: -0.40 -0.38 -0.36 -0.34 -0.24 -0.09 -0.03 0.03 0.10 0.45 0.49 0.59 0.74 0.80 0.91 1.08
0.6 of the way from Γ to Z: -0.41 -0.38 -0.35 -0.30 -0.21 -0.10 -0.01 0.07 0.18 0.40 0.51 0.61 0.68 0.83 0.90 1.02
0.8 of the way from Γ to Z: -0.42 -0.38 -0.35 -0.25 -0.14 -0.09 -0.02 0.10 0.24 0.33 0.51 0.65 0.69 0.82 0.87 0.93
0.2 of the way from R_2 to Γ: -0.42 -0.40 -0.34 -0.27 -0.18 -0.05 -0.01 0.05 0.13 0.47 0.49 0.52 0.73 0.85 0.87 1.07
0.4 of the way from R_2 to Γ: -0.42 -0.39 -0.35 -0.30 -0.18 -0.07 -0.03 0.01 0.11 0.47 0.51 0.55 0.79 0.85 0.90 1.00
0.6 of the way from R_2 to Γ: -0.42 -0.38 -0.35 -0.32 -0.20 -0.11 -0.07 -0.02 0.09 0.46 0.51 0.58 0.80 0.88 0.91 0.97
0.8 of the way from R_2 to Γ: -0.42 -0.38 -0.35 -0.32 -0.23 -0.16 -0.10 -0.03 0.07 0.45 0.50 0.59 0.73 0.88 0.93 1.01
0.2 of the way from Γ to T_2: -0.41 -0.37 -0.35 -0.31 -0.26 -0.14 -0.09 -0.03 0.07 0.44 0.50 0.59 0.73 0.86 0.94 1.02
0.4 of the way from Γ to T_2: -0.42 -0.38 -0.36 -0.32 -0.26 -0.09 -0.06 -0.02 0.07 0.45 0.52 0.58 0.77 0.84 0.93 1.03
0.6 of the way from Γ to T_2: -0.42 -0.39 -0.38 -0.33 -0.27 -0.08 -0.05 0.01 0.13 0.47 0.52 0.60 0.78 0.85 0.89 1.04
0.8 of the way from Γ to T_2: -0.42 -0.40 -0.39 -0.34 -0.29 -0.07 -0.05 0.06 0.19 0.45 0.51 0.64 0.75 0.86 0.92 1.02
0.2 of the way from U_2 to Γ: -0.42 -0.40 -0.35 -0.34 -0.28 -0.09 -0.03 0.02 0.22 0.40 0.53 0.69 0.77 0.85 0.90 1.02
0.4 of the way from U_2 to Γ: -0.41 -0.40 -0.35 -0.34 -0.27 -0.09 -0.04 -0.01 0.13 0.44 0.53 0.63 0.79 0.84 0.90 1.05
0.6 of the way from U_2 to Γ: -0.41 -0.38 -0.35 -0.32 -0.26 -0.10 -0.08 -0.01 0.07 0.45 0.54 0.58 0.76 0.84 0.93 1.04
0.8 of the way from U_2 to Γ: -0.41 -0.38 -0.34 -0.31 -0.26 -0.15 -0.10 -0.03 0.07 0.44 0.51 0.59 0.72 0.87 0.94 1.03
0.2 of the way from Γ to V_2: -0.41 -0.38 -0.35 -0.32 -0.23 -0.17 -0.10 -0.04 0.06 0.45 0.51 0.59 0.73 0.87 0.94 1.02
0.4 of the way from Γ to V_2: -0.42 -0.39 -0.36 -0.32 -0.20 -0.12 -0.09 -0.04 0.07 0.46 0.53 0.57 0.79 0.87 0.91 1.02
0.6 of the way from Γ to V_2: -0.41 -0.40 -0.37 -0.30 -0.17 -0.09 -0.07 -0.03 0.11 0.45 0.54 0.55 0.80 0.84 0.94 1.03
0.8 of the way from Γ to V_2: -0.41 -0.40 -0.37 -0.26 -0.14 -0.08 -0.06 -0.01 0.17 0.43 0.53 0.55 0.78 0.80 0.95 1.01
The bands nearest the Fermi level, in eV from it, for the down spin:
Γ: -0.77 -0.70 -0.47 -0.39 -0.27 -0.24 -0.11 0.00 0.55 0.56 0.70 0.75 0.82 1.00 1.10 1.15
X: -0.77 -0.67 -0.54 -0.41 -0.38 -0.35 0.22 0.27 0.40 0.46 0.72 0.84 0.89 0.98 1.02 1.14
Y: -0.73 -0.65 -0.56 -0.50 -0.37 -0.29 0.21 0.31 0.40 0.49 0.64 0.87 0.88 0.99 1.02 1.15
Z: -0.92 -0.88 -0.55 -0.52 -0.09 0.00 0.11 0.20 0.34 0.55 0.72 0.75 0.80 0.96 1.00 1.09
R_2: -0.85 -0.68 -0.68 -0.36 -0.24 -0.07 0.05 0.16 0.48 0.61 0.67 0.75 0.83 0.91 1.10 1.17
T_2: -0.71 -0.68 -0.55 -0.50 -0.38 -0.29 0.20 0.29 0.41 0.48 0.67 0.85 0.89 1.00 1.05 1.17
U_2: -0.76 -0.69 -0.54 -0.47 -0.37 -0.34 0.25 0.28 0.37 0.45 0.73 0.85 0.89 1.00 1.02 1.17
V_2: -0.86 -0.73 -0.67 -0.36 -0.12 -0.08 0.04 0.14 0.46 0.54 0.65 0.76 0.82 0.94 1.17 1.21
0.2 of the way from Γ to X: -0.78 -0.67 -0.48 -0.42 -0.28 -0.25 -0.08 0.02 0.55 0.57 0.68 0.76 0.84 0.99 1.07 1.16
0.4 of the way from Γ to X: -0.80 -0.61 -0.52 -0.46 -0.30 -0.26 0.00 0.07 0.52 0.59 0.65 0.79 0.87 0.99 1.04 1.16
0.6 of the way from Γ to X: -0.80 -0.59 -0.54 -0.49 -0.33 -0.29 0.09 0.15 0.48 0.56 0.66 0.81 0.91 0.96 1.03 1.16
0.8 of the way from Γ to X: -0.79 -0.64 -0.54 -0.45 -0.36 -0.32 0.18 0.23 0.43 0.50 0.70 0.83 0.91 0.96 1.03 1.15
0.2 of the way from Y to Γ: -0.77 -0.61 -0.56 -0.51 -0.36 -0.28 0.17 0.26 0.45 0.52 0.63 0.86 0.89 0.97 1.02 1.16
0.4 of the way from Y to Γ: -0.80 -0.59 -0.55 -0.50 -0.33 -0.27 0.09 0.17 0.51 0.56 0.62 0.83 0.89 0.94 1.03 1.16
0.6 of the way from Y to Γ: -0.81 -0.63 -0.50 -0.47 -0.29 -0.25 -0.01 0.09 0.54 0.57 0.65 0.80 0.87 0.95 1.05 1.17
0.8 of the way from Y to Γ: -0.79 -0.67 -0.48 -0.42 -0.27 -0.25 -0.08 0.03 0.55 0.57 0.69 0.76 0.84 0.98 1.08 1.16
0.2 of the way from Γ to Z: -0.82 -0.62 -0.50 -0.47 -0.31 -0.23 -0.02 0.05 0.53 0.56 0.64 0.74 0.86 1.00 1.05 1.17
0.4 of the way from Γ to Z: -0.87 -0.65 -0.51 -0.46 -0.39 -0.19 0.13 0.17 0.47 0.51 0.60 0.71 0.92 0.99 1.05 1.17
0.6 of the way from Γ to Z: -0.90 -0.77 -0.52 -0.47 -0.31 -0.14 0.22 0.27 0.38 0.45 0.63 0.70 0.89 1.01 1.07 1.12
0.8 of the way from Γ to Z: -0.92 -0.85 -0.55 -0.51 -0.17 -0.07 0.17 0.26 0.32 0.52 0.67 0.72 0.84 1.00 1.04 1.09
0.2 of the way from R_2 to Γ: -0.82 -0.69 -0.68 -0.36 -0.26 -0.08 0.03 0.14 0.50 0.61 0.67 0.78 0.83 0.93 1.08 1.17
0.4 of the way from R_2 to Γ: -0.73 -0.70 -0.68 -0.35 -0.31 -0.11 -0.03 0.11 0.53 0.61 0.68 0.82 0.86 0.94 1.02 1.16
0.6 of the way from R_2 to Γ: -0.74 -0.70 -0.58 -0.36 -0.33 -0.16 -0.08 0.06 0.55 0.60 0.69 0.82 0.86 0.94 1.05 1.15
0.8 of the way from R_2 to Γ: -0.76 -0.70 -0.49 -0.39 -0.29 -0.22 -0.11 0.02 0.55 0.58 0.70 0.77 0.83 0.98 1.08 1.15
0.2 of the way from Γ to T_2: -0.79 -0.68 -0.48 -0.42 -0.28 -0.25 -0.08 0.03 0.55 0.56 0.68 0.76 0.84 0.99 1.08 1.16
0.4 of the way from Γ to T_2: -0.81 -0.64 -0.51 -0.46 -0.30 -0.26 0.01 0.09 0.54 0.57 0.64 0.78 0.87 0.98 1.06 1.17
0.6 of the way from Γ to T_2: -0.80 -0.61 -0.54 -0.49 -0.33 -0.27 0.10 0.17 0.51 0.55 0.62 0.81 0.91 0.97 1.05 1.17
0.8 of the way from Γ to T_2: -0.76 -0.63 -0.55 -0.50 -0.36 -0.28 0.17 0.25 0.45 0.51 0.65 0.83 0.91 0.98 1.05 1.17
0.2 of the way from U_2 to Γ: -0.78 -0.66 -0.53 -0.49 -0.36 -0.32 0.20 0.24 0.41 0.49 0.72 0.83 0.90 0.98 1.04 1.18
0.4 of the way from U_2 to Γ: -0.80 -0.60 -0.53 -0.51 -0.34 -0.29 0.10 0.16 0.47 0.55 0.68 0.81 0.90 0.98 1.05 1.18
0.6 of the way from U_2 to Γ: -0.80 -0.62 -0.52 -0.47 -0.30 -0.26 0.00 0.08 0.52 0.59 0.65 0.78 0.87 0.99 1.07 1.18
0.8 of the way from U_2 to Γ: -0.78 -0.67 -0.48 -0.42 -0.28 -0.25 -0.08 0.02 0.54 0.57 0.68 0.76 0.84 1.00 1.08 1.16
0.2 of the way from Γ to V_2: -0.76 -0.70 -0.49 -0.38 -0.29 -0.22 -0.10 0.01 0.55 0.57 0.70 0.78 0.83 0.98 1.10 1.15
0.4 of the way from Γ to V_2: -0.75 -0.71 -0.57 -0.36 -0.29 -0.17 -0.07 0.04 0.54 0.56 0.70 0.82 0.85 0.94 1.10 1.16
0.6 of the way from Γ to V_2: -0.74 -0.73 -0.66 -0.35 -0.22 -0.13 -0.02 0.09 0.52 0.55 0.68 0.80 0.87 0.92 1.13 1.17
0.8 of the way from Γ to V_2: -0.82 -0.73 -0.67 -0.36 -0.14 -0.09 0.02 0.12 0.48 0.54 0.66 0.77 0.84 0.93 1.16 1.20
The density of states per eV and atom, smeared by 0.1 eV, against the energy in eV from the Fermi level. An orbital's share counts only what lies in the atoms' spheres. Energies with no states are left out. Columns: total, O p, Mn d, Sr d, Mo d, Eu d, Eu f, Pb p, up, down.
-8.0: 0.18 0.09 0.00 0.00 0.04 0.00 0.00 0.00 0.09 0.08
-7.8: 0.29 0.14 0.00 0.00 0.05 0.00 0.00 0.00 0.15 0.14
-7.6: 0.40 0.19 0.00 0.00 0.07 0.00 0.00 0.01 0.21 0.19
-7.4: 0.59 0.28 0.00 0.00 0.09 0.00 0.00 0.01 0.30 0.29
-7.2: 0.69 0.33 0.00 0.00 0.10 0.00 0.00 0.01 0.35 0.34
-7.0: 0.71 0.34 0.00 0.00 0.10 0.00 0.00 0.01 0.36 0.35
-6.8: 0.69 0.34 0.00 0.00 0.09 0.00 0.00 0.01 0.35 0.34
-6.6: 0.67 0.33 0.00 0.00 0.09 0.00 0.00 0.01 0.33 0.33
-6.4: 0.69 0.35 0.00 0.00 0.09 0.00 0.00 0.01 0.35 0.35
-6.2: 0.65 0.33 0.00 0.00 0.07 0.00 0.00 0.01 0.33 0.32
-6.0: 0.70 0.37 0.00 0.00 0.07 0.00 0.00 0.01 0.36 0.34
-5.8: 0.73 0.40 0.00 0.00 0.07 0.00 0.00 0.01 0.36 0.37
-5.6: 0.71 0.40 0.01 0.00 0.06 0.00 0.00 0.01 0.36 0.35
-5.4: 0.70 0.40 0.01 0.00 0.06 0.00 0.00 0.01 0.35 0.34
-5.2: 0.80 0.46 0.01 0.00 0.07 0.00 0.00 0.01 0.41 0.39
-5.0: 0.75 0.43 0.01 0.00 0.06 0.00 0.00 0.01 0.38 0.37
-4.8: 0.71 0.42 0.01 0.00 0.05 0.00 0.00 0.01 0.36 0.35
-4.6: 0.69 0.41 0.01 0.00 0.04 0.00 0.00 0.01 0.35 0.34
-4.4: 0.68 0.42 0.01 0.00 0.04 0.00 0.00 0.01 0.35 0.33
-4.2: 0.80 0.51 0.01 0.00 0.04 0.00 0.00 0.01 0.40 0.40
-4.0: 0.91 0.60 0.01 0.00 0.04 0.00 0.00 0.01 0.45 0.46
-3.8: 1.01 0.69 0.01 0.00 0.03 0.00 0.00 0.01 0.51 0.51
-3.6: 0.97 0.68 0.01 0.00 0.02 0.00 0.00 0.01 0.47 0.50
-3.4: 0.68 0.46 0.02 0.00 0.02 0.00 0.00 0.01 0.33 0.35
-3.2: 0.51 0.29 0.05 0.00 0.02 0.00 0.00 0.01 0.29 0.21
-3.0: 0.44 0.25 0.03 0.00 0.02 0.00 0.00 0.01 0.23 0.21
-2.8: 0.31 0.17 0.01 0.00 0.02 0.00 0.00 0.01 0.16 0.15
-2.6: 0.15 0.07 0.02 0.00 0.01 0.00 0.00 0.00 0.09 0.06
-2.4: 0.08 0.02 0.02 0.00 0.02 0.00 0.00 0.00 0.06 0.02
-2.2: 0.13 0.03 0.04 0.00 0.03 0.00 0.00 0.00 0.11 0.02
-2.0: 0.14 0.03 0.02 0.00 0.06 0.00 0.00 0.00 0.09 0.05
-1.8: 0.17 0.04 0.01 0.00 0.09 0.00 0.00 0.00 0.09 0.08
-1.6: 0.28 0.06 0.00 0.00 0.14 0.00 0.00 0.00 0.14 0.13
-1.4: 0.28 0.07 0.00 0.00 0.15 0.00 0.00 0.00 0.14 0.14
-1.2: 0.11 0.03 0.00 0.00 0.05 0.00 0.00 0.00 0.05 0.06
-1.0: 0.08 0.01 0.00 0.00 0.03 0.00 0.01 0.00 0.06 0.02
-0.8: 0.44 0.05 0.00 0.00 0.12 0.00 0.21 0.00 0.33 0.11
-0.6: 0.58 0.05 0.00 0.00 0.14 0.00 0.32 0.00 0.45 0.13
-0.4: 0.63 0.05 0.00 0.00 0.15 0.00 0.36 0.00 0.50 0.13
-0.2: 0.30 0.04 0.00 0.00 0.12 0.00 0.10 0.00 0.20 0.10
0.0: 0.26 0.03 0.00 0.00 0.09 0.00 0.10 0.00 0.19 0.07
0.2: 0.20 0.03 0.00 0.00 0.10 0.00 0.01 0.00 0.09 0.11
0.4: 0.22 0.04 0.00 0.00 0.12 0.00 0.00 0.00 0.11 0.11
0.6: 0.29 0.05 0.00 0.00 0.17 0.00 0.00 0.00 0.15 0.14
0.8: 0.35 0.05 0.00 0.00 0.22 0.00 0.00 0.00 0.18 0.17
1.0: 0.36 0.05 0.00 0.00 0.23 0.00 0.00 0.00 0.18 0.18
1.2: 0.35 0.05 0.00 0.00 0.22 0.00 0.00 0.01 0.16 0.20
1.4: 0.31 0.04 0.00 0.00 0.20 0.00 0.00 0.01 0.16 0.16
1.6: 0.26 0.03 0.00 0.00 0.16 0.00 0.00 0.01 0.13 0.13
1.8: 0.33 0.04 0.01 0.00 0.18 0.00 0.00 0.02 0.17 0.16
2.0: 0.36 0.04 0.02 0.00 0.17 0.00 0.00 0.03 0.16 0.20
2.2: 0.47 0.05 0.06 0.00 0.18 0.00 0.00 0.05 0.21 0.26
2.4: 0.54 0.06 0.07 0.00 0.20 0.00 0.00 0.05 0.23 0.31
2.6: 0.62 0.08 0.06 0.00 0.25 0.00 0.00 0.06 0.28 0.34
2.8: 0.60 0.08 0.04 0.00 0.24 0.00 0.00 0.07 0.28 0.32
3.0: 0.53 0.07 0.03 0.01 0.20 0.01 0.00 0.07 0.25 0.28
3.2: 0.44 0.06 0.02 0.01 0.15 0.01 0.00 0.07 0.21 0.23
3.4: 0.43 0.07 0.01 0.01 0.14 0.01 0.00 0.07 0.22 0.20
3.6: 0.44 0.07 0.01 0.01 0.14 0.01 0.00 0.07 0.22 0.22
3.8: 0.45 0.08 0.00 0.01 0.13 0.01 0.00 0.07 0.23 0.22
4.0: 0.41 0.07 0.00 0.01 0.13 0.01 0.00 0.07 0.20 0.21
4.2: 0.41 0.08 0.00 0.01 0.12 0.01 0.00 0.06 0.21 0.19
4.4: 0.48 0.09 0.00 0.01 0.15 0.02 0.00 0.07 0.25 0.23
4.6: 0.50 0.10 0.00 0.01 0.16 0.02 0.00 0.07 0.25 0.25
4.8: 0.47 0.09 0.00 0.01 0.14 0.02 0.00 0.07 0.24 0.23
5.0: 0.42 0.08 0.00 0.01 0.12 0.03 0.01 0.06 0.22 0.20
5.2: 0.44 0.08 0.00 0.01 0.12 0.04 0.01 0.05 0.24 0.20
5.4: 0.54 0.09 0.00 0.02 0.13 0.05 0.08 0.04 0.24 0.30
5.6: 0.72 0.09 0.00 0.03 0.13 0.06 0.22 0.04 0.26 0.45
5.8: 1.01 0.08 0.00 0.04 0.11 0.06 0.51 0.04 0.26 0.75
6.0: 0.61 0.07 0.00 0.05 0.09 0.05 0.17 0.04 0.24 0.37
6.2: 0.50 0.07 0.00 0.08 0.08 0.04 0.04 0.05 0.24 0.26
6.4: 0.44 0.06 0.00 0.08 0.06 0.04 0.02 0.04 0.19 0.25
6.6: 0.44 0.06 0.00 0.10 0.06 0.04 0.01 0.03 0.18 0.26
6.8: 0.43 0.06 0.00 0.12 0.05 0.04 0.01 0.02 0.18 0.25
7.0: 0.36 0.05 0.00 0.10 0.03 0.04 0.01 0.02 0.15 0.21
7.2: 0.31 0.04 0.00 0.10 0.02 0.03 0.00 0.02 0.13 0.18
7.4: 0.31 0.04 0.00 0.11 0.02 0.03 0.00 0.01 0.11 0.20
7.6: 0.19 0.02 0.00 0.07 0.01 0.01 0.00 0.01 0.07 0.12
7.8: 0.08 0.01 0.00 0.01 0.00 0.00 0.00 0.00 0.05 0.03
8.0: 0.06 0.01 0.00 0.00 0.00 0.00 0.00 0.00 0.04 0.02
8.2: 0.09 0.01 0.00 0.00 0.00 0.00 0.00 0.01 0.05 0.03
8.4: 0.12 0.02 0.00 0.01 0.00 0.00 0.00 0.01 0.08 0.05
8.6: 0.16 0.02 0.00 0.01 0.00 0.00 0.00 0.01 0.09 0.07
8.8: 0.15 0.02 0.00 0.01 0.00 0.00 0.00 0.01 0.08 0.07
9.0: 0.12 0.02 0.00 0.00 0.00 0.00 0.00 0.01 0.06 0.07
9.2: 0.15 0.02 0.00 0.00 0.00 0.00 0.00 0.01 0.07 0.08
9.4: 0.18 0.03 0.00 0.00 0.00 0.00 0.00 0.01 0.08 0.10
9.6: 0.20 0.03 0.00 0.00 0.00 0.00 0.00 0.01 0.08 0.11
9.8: 0.22 0.03 0.00 0.01 0.00 0.00 0.00 0.01 0.12 0.10
10.0: 0.27 0.04 0.00 0.01 0.01 0.00 0.00 0.01 0.14 0.13
10.2: 0.22 0.03 0.00 0.01 0.00 0.00 0.00 0.01 0.10 0.12
10.4: 0.16 0.02 0.00 0.00 0.00 0.00 0.00 0.00 0.07 0.09
10.6: 0.22 0.02 0.00 0.00 0.00 0.00 0.00 0.01 0.12 0.11
10.8: 0.24 0.02 0.00 0.00 0.00 0.00 0.00 0.01 0.13 0.11
11.0: 0.28 0.03 0.00 0.01 0.00 0.00 0.00 0.01 0.15 0.14
11.2: 0.30 0.03 0.00 0.01 0.00 0.00 0.00 0.01 0.15 0.15
11.4: 0.31 0.03 0.00 0.01 0.01 0.00 0.00 0.01 0.15 0.15

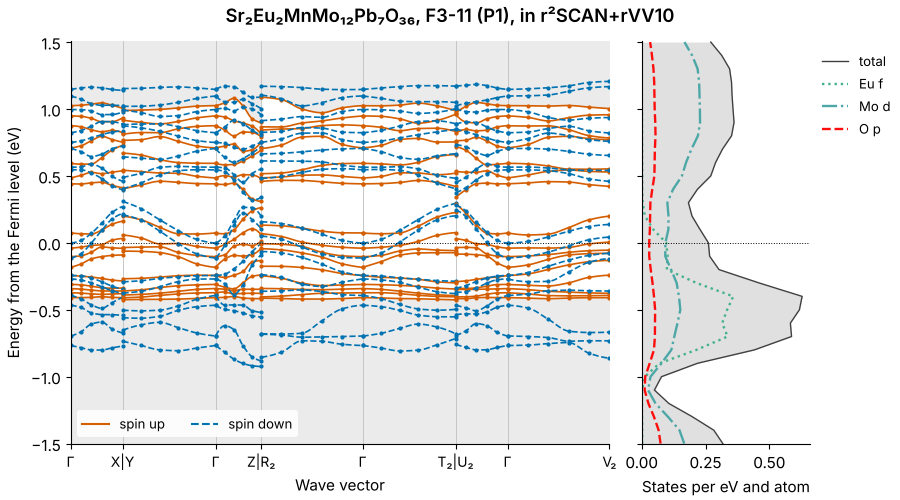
Bands and density of states of F3-11, in its cell of 60 atoms. It is a metal. Dots are calculated levels and lines join them in order of energy; only 16 bands round the Fermi level were kept for each spin, and any others lie in the grey areas.
